# The search for the structures of Ba5Eu2Se4O16

The nominal charges in Ba5Eu2Se4O16 are Ba +2, Eu +3, Se +4 and O -2. A search relaxed 32584 starts, in cells of up to 54 atoms, and found 3811 distinct states, numbered from the lowest. These energies come from a learned interatomic potential, not from DFT, and are for static structures at zero pressure. They are in meV per atom above the lowest state. A structure is given by its space group, its conventional cell in Å and degrees, and one atom of each site, with its Wyckoff position and fractional coordinates. Wave vectors and meshes refer to the primitive cell that was calculated, which isn't always the one printed. An atom's neighbours are those within 1.2 times the distance of its nearest, with each distance scaled by the two atoms' covalent radii, and any within the sum of those radii.

## The course of the search

Of the states, 12 lie within 5 meV/atom of the lowest, 28 within 10, 133 within 25, 714 within 50 and 2746 within 100. After the first search, 3 more lineages each began from starts of their own, and then all were merged. Before the merger the first search ended at +36.6 meV/atom, and the others at +31.1, 0.0 and +28.6. No start reached the lowest state directly: it came from changing or reordering another, so a lower state may well exist. Within 50 meV/atom of it, starts reached 714 states, 386 of them only once and 86 twice. By the Chao1 estimate about 854 more in that range were missed.

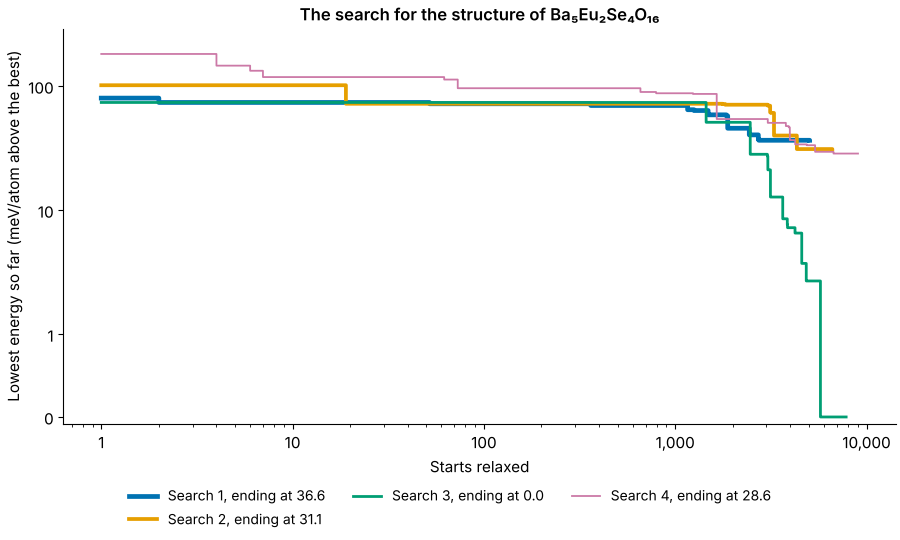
The lowest energy against the number of starts in 4 independent searches, which ended at 36.6, 31.1, 0.0 and 28.6 meV/atom above the lowest state. They were then merged, and 3,960 more starts, not shown, found nothing lower. The energy axis is linear up to 1 meV/atom and logarithmic above.

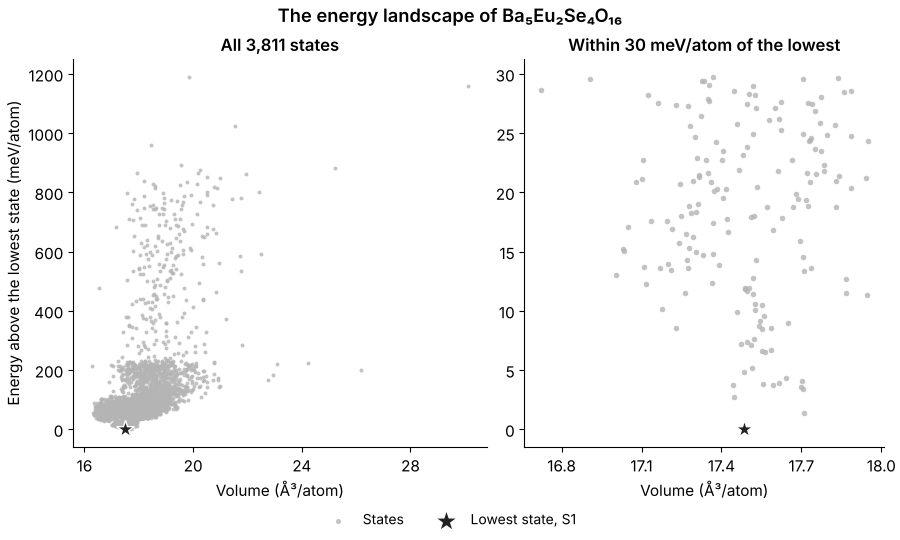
The energy and volume of the 3,811 states that the search relaxed fully, of which 169 lie within 30 meV/atom of the lowest. The lowest, S1, has space group P21 and 17.48 Å³/atom. Only the lower starts were followed to the end, so high states are under-counted.

## The low-lying structures

S1, with 54 atoms in the cell that was calculated:
P21; a 8.884, b 9.112, c 12.282, α 90.0, β 108.3, γ 90.0
Ba 2a 0.840 0.599 0.676
Ba 2a 0.856 0.094 0.683
Ba 2a 0.499 0.621 0.999
Ba 2a 0.323 0.586 0.658
Ba 2a 0.326 0.076 0.666
Eu 2a 0.500 0.336 0.501
Eu 2a 0.001 0.345 0.501
Se 2a 0.167 0.340 0.845
Se 2a 0.347 0.862 0.175
Se 2a 0.660 0.862 0.829
Se 2a 0.830 0.337 0.154
O 2a 0.039 0.097 0.503
O 2a 0.550 0.586 0.512
O 2a 0.896 0.882 0.299
O 2a 0.514 0.321 0.697
O 2a 0.476 0.328 0.303
O 2a 0.103 0.872 0.701
O 2a 0.830 0.843 0.799
O 2a 0.819 0.349 0.789
O 2a 0.365 0.882 0.879
O 2a 0.363 0.376 0.882
O 2a 0.816 0.153 0.158
O 2a 0.625 0.546 0.828
O 2a 0.830 0.656 0.165
O 2a 0.639 0.046 0.834
O 2a 0.244 0.798 0.490
O 2a 0.758 0.885 0.519
Ba has 8 or 10 O at 2.70–3.28 Å (uncounted ones from 3.27); Eu has 6 O at 2.25–2.38 Å; Se has 3 O at 1.67–1.72 Å.
Volume 17.48 Å³/atom. Energy 0.0 meV/atom.
By those neighbours, the Ba polyhedra share corners, edges and faces with one another and form a three-dimensional network; the Eu polyhedra share corners with one another and form sheets; no two Se share an anion. All the bonds between cations and anions together form a three-dimensional network.

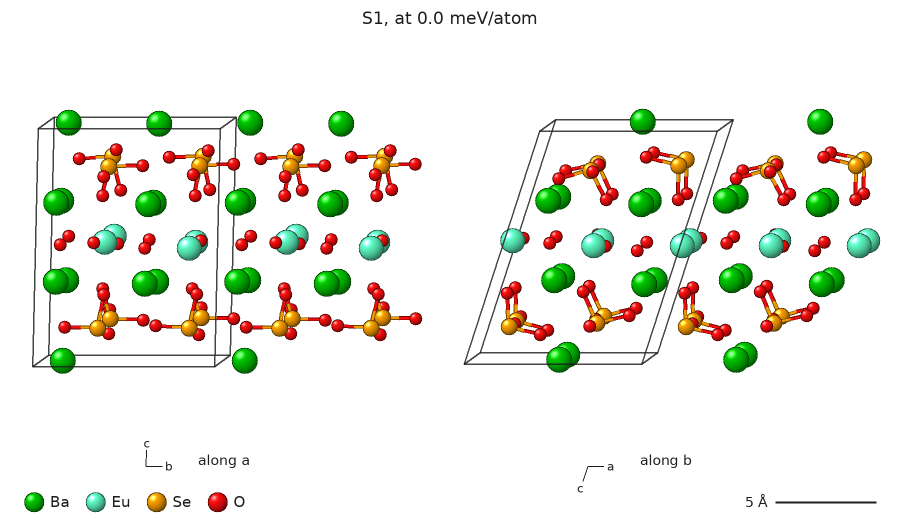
S1, at 0.0 meV/atom, seen along a (left) and along b (right), with its conventional cell outlined. The bonds of Ba and Eu are left out.

S2, with 54 atoms in the cell that was calculated:
P21; a 8.868, b 9.105, c 12.529, α 90.0, β 109.0, γ 90.0
Ba 2a 0.339 0.573 0.674
Ba 2a 0.176 0.093 0.344
Ba 2a 0.827 0.101 0.665
Ba 2a 0.641 0.587 0.319
Ba 2a 0.002 0.598 0.997
Eu 2a 0.999 0.345 0.499
Eu 2a 0.501 0.844 0.501
Se 2a 0.674 0.329 0.842
Se 2a 0.673 0.826 0.838
Se 2a 0.163 0.323 0.827
Se 2a 0.159 0.823 0.820
O 2a 0.950 0.097 0.490
O 2a 0.536 0.097 0.497
O 2a 0.970 0.856 0.306
O 2a 0.982 0.364 0.307
O 2a 0.388 0.859 0.302
O 2a 0.382 0.376 0.302
O 2a 0.871 0.860 0.882
O 2a 0.676 0.329 0.217
O 2a 0.336 0.332 0.800
O 2a 0.127 0.859 0.123
O 2a 0.876 0.141 0.175
O 2a 0.325 0.142 0.176
O 2a 0.325 0.643 0.159
O 2a 0.867 0.641 0.165
O 2a 0.256 0.892 0.510
O 2a 0.739 0.802 0.478
Ba has 8 or 9 O at 2.67–3.24 Å (uncounted ones from 3.29); Eu has 6 O at 2.25–2.38 Å; Se has 3 O at 1.67–1.72 Å.
Volume 17.71 Å³/atom. Energy +1.4 meV/atom.
By those neighbours, the Ba polyhedra share corners, edges and faces with one another and form a three-dimensional network; the Eu polyhedra share corners with one another and form sheets; no two Se share an anion. All the bonds between cations and anions together form a three-dimensional network.

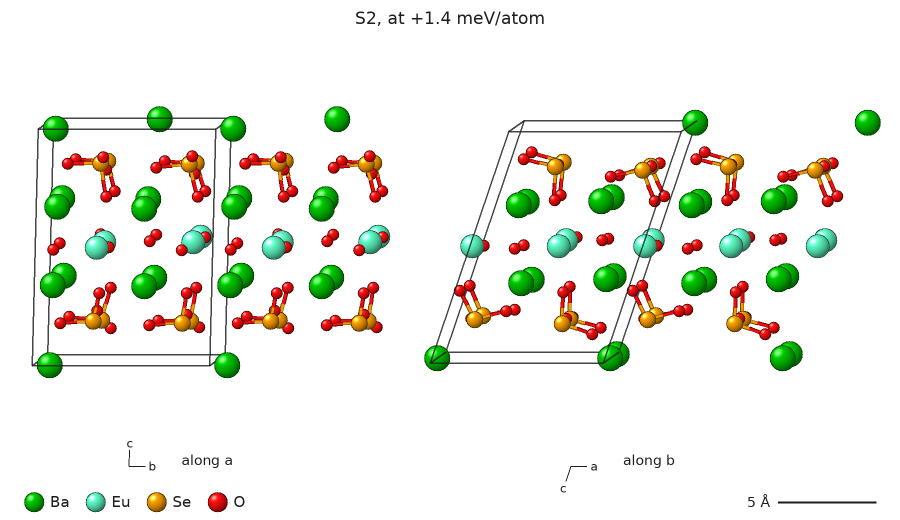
S2, at +1.4 meV/atom, seen along a (left) and along b (right), with its conventional cell outlined. The bonds of Ba and Eu are left out.

S3, with 54 atoms in the cell that was calculated:
P-1; a 8.917, b 9.079, c 11.664, α 87.0, β 87.5, γ 89.7
Ba 2i 0.006 0.001 0.174
Ba 2i 0.507 0.532 0.832
Ba 2i 0.019 0.489 0.173
Ba 2i 0.507 0.017 0.832
Ba 1h 0.500 0.500 0.500
Ba 1f 0.500 0.000 0.500
Eu 2i 0.250 0.254 0.994
Eu 2i 0.250 0.756 0.999
Se 2i 0.243 0.727 0.343
Se 2i 0.754 0.248 0.332
Se 2i 0.747 0.747 0.325
Se 2i 0.246 0.224 0.347
O 2i 0.792 0.993 0.009
O 2i 0.287 0.505 0.008
O 2i 0.336 0.286 0.800
O 2i 0.754 0.737 0.799
O 2i 0.753 0.217 0.800
O 2i 0.315 0.779 0.800
O 2i 0.938 0.237 0.300
O 2i 0.573 0.736 0.626
O 2i 0.928 0.738 0.280
O 2i 0.579 0.239 0.619
O 2i 0.276 0.568 0.662
O 2i 0.717 0.931 0.330
O 2i 0.744 0.457 0.669
O 2i 0.258 0.040 0.347
O 2i 0.001 0.709 0.993
O 2i 0.501 0.794 0.993
Ba has 8 or 9 O at 2.68–3.24 Å (uncounted ones from 3.34); Eu has 6 O at 2.26–2.41 Å; Se has 3 O at 1.67–1.72 Å.
Volume 17.45 Å³/atom. Energy +2.7 meV/atom.
By those neighbours, the Ba polyhedra share corners, edges and faces with one another and form a three-dimensional network; the Eu polyhedra share corners with one another and form sheets; no two Se share an anion. All the bonds between cations and anions together form a three-dimensional network.

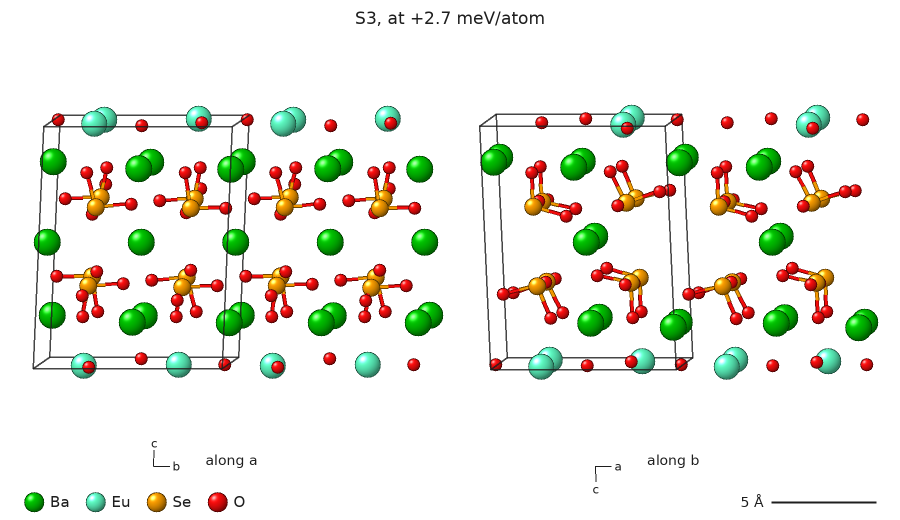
S3, at +2.7 meV/atom, seen along a (left) and along b (right), with its conventional cell outlined. The bonds of Ba and Eu are left out.

S4, with 54 atoms in the cell that was calculated:
Cc; a 8.893, b 23.678, c 9.081, α 90.0, β 90.1, γ 90.0
Ba 4a 0.513 0.337 0.589
Ba 4a 0.541 0.338 0.119
Ba 4a 0.019 0.499 0.621
Ba 4a 0.007 0.330 0.613
Ba 4a 0.006 0.331 0.136
Eu 4a 0.759 0.246 0.372
Eu 4a 0.761 0.251 0.868
Se 4a 0.274 0.415 0.347
Se 4a 0.766 0.418 0.852
Se 4a 0.780 0.419 0.359
Se 4a 0.264 0.409 0.850
O 4a 0.218 0.246 0.121
O 4a 0.794 0.248 0.123
O 4a 0.261 0.152 0.875
O 4a 0.667 0.152 0.386
O 4a 0.730 0.083 0.665
O 4a 0.218 0.347 0.386
O 4a 0.286 0.151 0.411
O 4a 0.769 0.408 0.669
O 4a 0.441 0.384 0.857
O 4a 0.461 0.406 0.348
O 4a 0.941 0.444 0.878
O 4a 0.966 0.426 0.398
O 4a 0.787 0.424 0.173
O 4a 0.230 0.414 0.668
O 4a 0.008 0.239 0.831
O 4a 0.508 0.251 0.912
Ba has 8 to 10 O at 2.64–3.21 Å (uncounted ones from 3.29); Eu has 6 O at 2.24–2.42 Å; Se has 3 O at 1.67–1.72 Å.
Volume 17.71 Å³/atom. Energy +3.4 meV/atom.
By those neighbours, the Ba polyhedra share corners, edges and faces with one another and form a three-dimensional network; the Eu polyhedra share corners with one another and form sheets; no two Se share an anion. All the bonds between cations and anions together form a three-dimensional network.

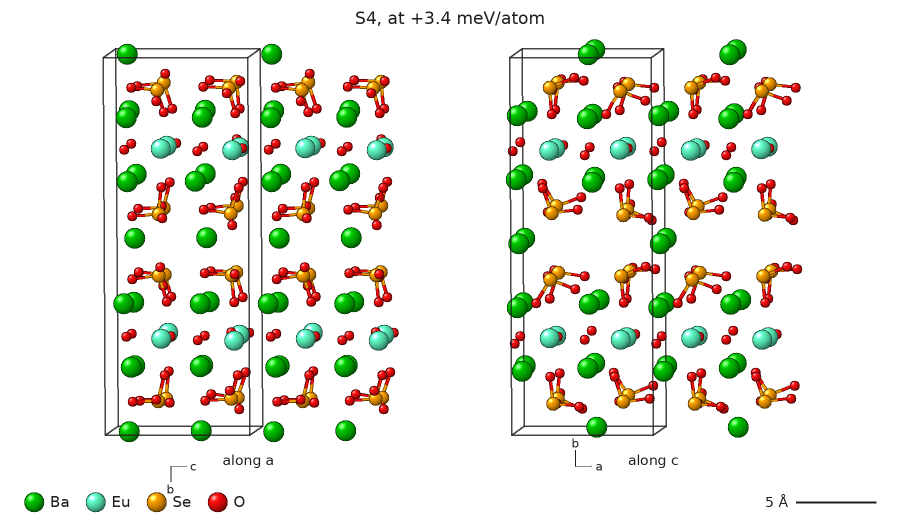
S4, at +3.4 meV/atom, seen along a (left) and along c (right), with its conventional cell outlined. The bonds of Ba and Eu are left out.

S5, with 54 atoms in the cell that was calculated:
P1; a 8.876, b 9.091, c 12.583, α 89.9, β 70.3, γ 89.9
Ba 0.175 0.403 0.671
Ba 0.848 0.905 0.322
Ba 0.174 0.888 0.679
Ba 0.874 0.385 0.318
Ba 0.510 0.378 0.993
Ba 0.516 0.877 0.000
Ba 0.685 0.382 0.653
Ba 0.334 0.883 0.340
Ba 0.673 0.873 0.662
Ba 0.336 0.369 0.332
Eu 0.512 0.629 0.493
Eu 0.507 0.131 0.497
Eu 0.011 0.632 0.497
Eu 0.005 0.128 0.501
Se 0.835 0.647 0.835
Se 0.678 0.153 0.169
Se 0.357 0.143 0.831
Se 0.182 0.649 0.161
Se 0.341 0.644 0.828
Se 0.189 0.143 0.157
Se 0.857 0.151 0.822
Se 0.670 0.650 0.179
O 0.970 0.878 0.492
O 0.459 0.378 0.506
O 0.555 0.877 0.488
O 0.044 0.377 0.500
O 0.110 0.120 0.301
O 0.470 0.618 0.692
O 0.522 0.612 0.304
O 0.843 0.111 0.692
O 0.642 0.334 0.161
O 0.895 0.609 0.694
O 0.132 0.595 0.299
O 0.372 0.328 0.815
O 0.057 0.151 0.787
O 0.830 0.643 0.220
O 0.166 0.639 0.804
O 0.852 0.147 0.192
O 0.517 0.111 0.871
O 0.382 0.618 0.111
O 0.635 0.619 0.873
O 0.385 0.108 0.135
O 0.180 0.833 0.177
O 0.370 0.826 0.841
O 0.549 0.117 0.302
O 0.809 0.332 0.830
O 0.195 0.329 0.152
O 0.427 0.088 0.693
O 0.639 0.834 0.172
O 0.837 0.833 0.830
O 0.764 0.172 0.478
O 0.251 0.084 0.505
O 0.248 0.673 0.522
O 0.765 0.583 0.489
Ba has 7 to 10 O at 2.66–3.21 Å (uncounted ones from 3.25); Eu has 6 O at 2.24–2.40 Å; Se has 3 O at 1.67–1.72 Å.
Volume 17.70 Å³/atom. Energy +3.6 meV/atom.
By those neighbours, the Ba polyhedra share corners, edges and faces with one another and form a three-dimensional network; the Eu polyhedra share corners with one another and form sheets; no two Se share an anion. All the bonds between cations and anions together form a three-dimensional network.

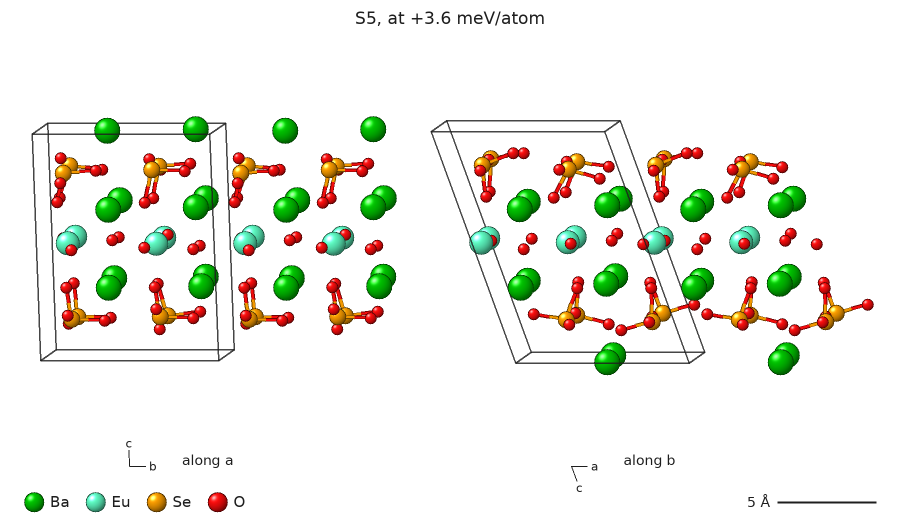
S5, at +3.6 meV/atom, seen along a (left) and along b (right), with its conventional cell outlined. The bonds of Ba and Eu are left out.

S6, with 54 atoms in the cell that was calculated:
P2; a 8.917, b 9.067, c 11.663, α 90.0, β 92.5, γ 90.0
Ba 2e 0.494 0.002 0.674
Ba 2e 0.481 0.504 0.673
Ba 1a 0.000 0.479 0.000
Ba 1a 0.000 0.981 0.000
Ba 2e 0.008 0.013 0.668
Ba 2e 0.009 0.522 0.669
Eu 2e 0.751 0.257 0.504
Eu 2e 0.750 0.758 0.504
Se 2e 0.256 0.261 0.844
Se 2e 0.247 0.238 0.173
Se 2e 0.749 0.736 0.830
Se 2e 0.746 0.764 0.153
O 2e 0.211 0.506 0.508
O 2e 0.707 0.006 0.508
O 2e 0.746 0.218 0.300
O 2e 0.830 0.278 0.699
O 2e 0.177 0.770 0.300
O 2e 0.253 0.735 0.701
O 2e 0.566 0.752 0.793
O 2e 0.570 0.252 0.788
O 2e 0.074 0.721 0.876
O 2e 0.077 0.224 0.878
O 2e 0.757 0.949 0.153
O 2e 0.782 0.054 0.831
O 2e 0.754 0.447 0.166
O 2e 0.776 0.552 0.838
O 1b 0.000 0.797 0.500
O 1d 0.500 0.715 0.500
O 1d 0.500 0.300 0.500
O 1b 0.000 0.207 0.500
Ba has 7 to 9 O at 2.64–3.22 Å (uncounted ones from 3.21); Eu has 6 O at 2.26–2.40 Å; Se has 3 O at 1.67–1.72 Å.
Volume 17.44 Å³/atom. Energy +3.7 meV/atom.
By those neighbours, the Ba polyhedra share corners, edges and faces with one another and form a three-dimensional network; the Eu polyhedra share corners with one another and form sheets; no two Se share an anion. All the bonds between cations and anions together form a three-dimensional network.

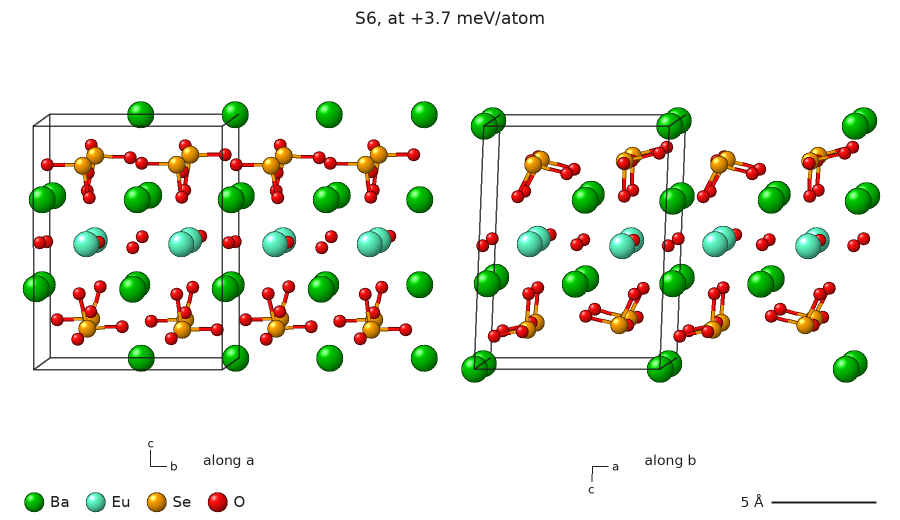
S6, at +3.7 meV/atom, seen along a (left) and along b (right), with its conventional cell outlined. The bonds of Ba and Eu are left out.

S7, with 54 atoms in the cell that was calculated:
P1; a 8.884, b 9.089, c 12.472, α 91.1, β 109.3, γ 90.1
Ba 0.832 0.596 0.675
Ba 0.157 0.108 0.326
Ba 0.841 0.100 0.685
Ba 0.140 0.606 0.320
Ba 0.494 0.623 0.000
Ba 0.490 0.122 0.006
Ba 0.319 0.608 0.658
Ba 0.675 0.096 0.344
Ba 0.334 0.108 0.668
Ba 0.674 0.598 0.335
Eu 0.498 0.355 0.499
Eu 0.501 0.854 0.499
Eu 0.999 0.357 0.502
Eu 0.003 0.860 0.503
Se 0.171 0.349 0.842
Se 0.337 0.870 0.177
Se 0.644 0.854 0.836
Se 0.825 0.342 0.159
Se 0.662 0.351 0.830
Se 0.826 0.846 0.159
Se 0.146 0.844 0.832
Se 0.339 0.371 0.175
O 0.040 0.111 0.499
O 0.550 0.606 0.509
O 0.450 0.105 0.488
O 0.963 0.611 0.503
O 0.896 0.882 0.303
O 0.528 0.371 0.696
O 0.482 0.343 0.305
O 0.146 0.882 0.697
O 0.477 0.834 0.305
O 0.112 0.386 0.700
O 0.889 0.387 0.302
O 0.627 0.668 0.822
O 0.948 0.842 0.806
O 0.173 0.353 0.210
O 0.834 0.358 0.802
O 0.170 0.856 0.209
O 0.474 0.891 0.864
O 0.629 0.385 0.120
O 0.370 0.378 0.881
O 0.629 0.880 0.128
O 0.812 0.158 0.167
O 0.636 0.169 0.845
O 0.364 0.055 0.175
O 0.195 0.664 0.838
O 0.822 0.661 0.161
O 0.589 0.902 0.696
O 0.359 0.555 0.167
O 0.168 0.163 0.834
O 0.248 0.811 0.491
O 0.760 0.903 0.513
O 0.759 0.314 0.520
O 0.241 0.401 0.485
Ba has 7 to 10 O at 2.67–3.23 Å (uncounted ones from 3.24); Eu has 6 O at 2.24–2.38 Å; Se has 3 O at 1.67–1.72 Å.
Volume 17.59 Å³/atom. Energy +3.8 meV/atom.
By those neighbours, the Ba polyhedra share corners, edges and faces with one another and form a three-dimensional network; the Eu polyhedra share corners with one another and form sheets; no two Se share an anion. All the bonds between cations and anions together form a three-dimensional network.

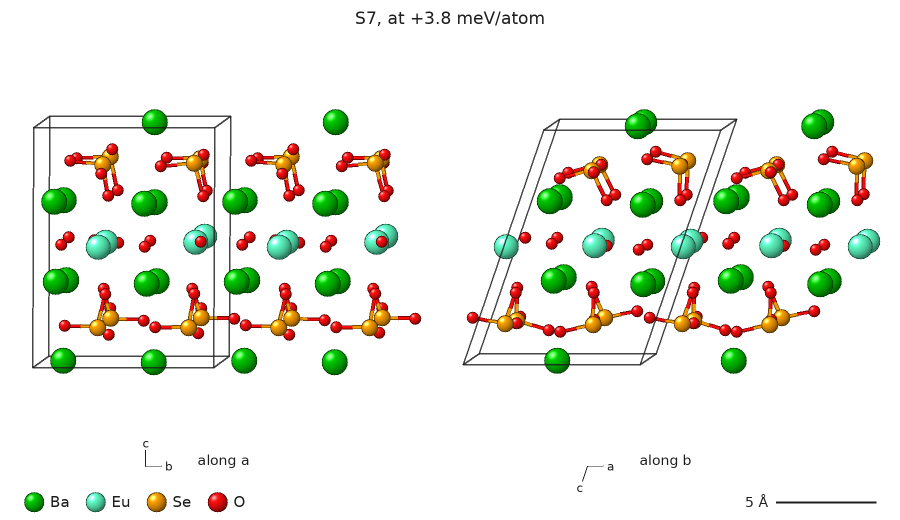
S7, at +3.8 meV/atom, seen along a (left) and along b (right), with its conventional cell outlined. The bonds of Ba and Eu are left out.

S8, with 54 atoms in the cell that was calculated:
P1; a 8.911, b 9.071, c 11.738, α 88.9, β 88.1, γ 89.7
Ba 0.486 0.973 0.328
Ba 0.499 0.003 0.673
Ba 0.466 0.491 0.330
Ba 0.510 0.490 0.673
Ba 0.998 0.511 0.996
Ba 0.994 0.010 0.999
Ba 0.997 0.996 0.335
Ba 0.982 0.985 0.669
Ba 0.998 0.503 0.332
Ba 0.985 0.469 0.668
Eu 0.741 0.746 0.500
Eu 0.740 0.246 0.495
Eu 0.239 0.742 0.507
Eu 0.240 0.239 0.503
Se 0.240 0.736 0.158
Se 0.241 0.756 0.824
Se 0.736 0.232 0.178
Se 0.741 0.232 0.845
Se 0.736 0.729 0.171
Se 0.736 0.734 0.842
Se 0.242 0.233 0.159
Se 0.249 0.257 0.831
O 0.203 0.493 0.495
O 0.698 0.998 0.493
O 0.779 0.497 0.509
O 0.283 0.991 0.504
O 0.738 0.785 0.700
O 0.802 0.762 0.303
O 0.179 0.222 0.700
O 0.230 0.272 0.302
O 0.155 0.719 0.700
O 0.239 0.765 0.302
O 0.739 0.262 0.700
O 0.820 0.268 0.303
O 0.556 0.235 0.224
O 0.433 0.242 0.800
O 0.551 0.731 0.202
O 0.421 0.745 0.779
O 0.065 0.269 0.119
O 0.923 0.272 0.872
O 0.058 0.770 0.127
O 0.914 0.770 0.879
O 0.751 0.047 0.848
O 0.776 0.049 0.170
O 0.210 0.940 0.831
O 0.236 0.047 0.168
O 0.749 0.549 0.829
O 0.779 0.548 0.162
O 0.220 0.441 0.834
O 0.236 0.550 0.160
O 0.989 0.202 0.507
O 0.489 0.286 0.510
O 0.491 0.703 0.492
O 0.991 0.791 0.498
Ba has 7 to 9 O at 2.64–3.22 Å (uncounted ones from 3.20); Eu has 6 O at 2.26–2.41 Å; Se has 3 O at 1.67–1.72 Å.
Volume 17.56 Å³/atom. Energy +3.8 meV/atom.
By those neighbours, the Ba polyhedra share corners, edges and faces with one another and form a three-dimensional network; the Eu polyhedra share corners with one another and form sheets; no two Se share an anion. All the bonds between cations and anions together form a three-dimensional network.

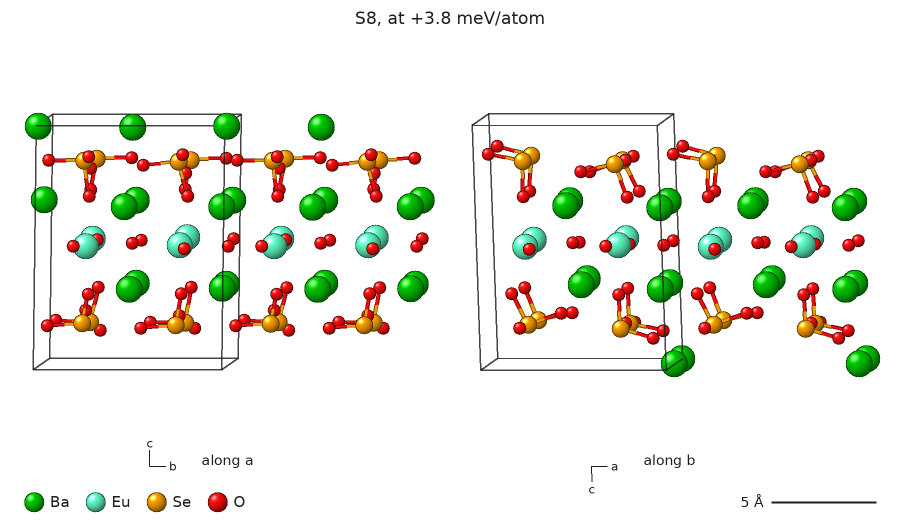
S8, at +3.8 meV/atom, seen along a (left) and along b (right), with its conventional cell outlined. The bonds of Ba and Eu are left out.

S9, with 54 atoms in the cell that was calculated:
P1; a 8.895, b 9.112, c 11.741, α 88.9, β 88.8, γ 89.8
Ba 0.515 0.977 0.663
Ba 0.466 0.998 0.327
Ba 0.509 0.513 0.664
Ba 0.493 0.456 0.324
Ba 0.996 0.507 0.993
Ba 0.006 0.006 0.989
Ba 0.987 0.954 0.658
Ba 0.011 0.017 0.331
Ba 0.976 0.492 0.659
Ba 0.012 0.483 0.330
Eu 0.244 0.736 0.495
Eu 0.248 0.239 0.517
Eu 0.743 0.742 0.474
Eu 0.748 0.242 0.495
Se 0.746 0.730 0.837
Se 0.752 0.730 0.184
Se 0.235 0.253 0.806
Se 0.245 0.235 0.153
Se 0.254 0.754 0.824
Se 0.259 0.730 0.157
Se 0.734 0.226 0.834
Se 0.742 0.225 0.163
O 0.718 0.495 0.491
O 0.224 0.991 0.496
O 0.278 0.488 0.493
O 0.499 0.212 0.475
O 0.233 0.784 0.295
O 0.189 0.714 0.693
O 0.799 0.264 0.297
O 0.744 0.285 0.695
O 0.872 0.762 0.291
O 0.743 0.754 0.692
O 0.237 0.050 0.147
O 0.115 0.219 0.699
O 0.394 0.246 0.725
O 0.556 0.220 0.187
O 0.440 0.741 0.800
O 0.592 0.734 0.267
O 0.904 0.265 0.887
O 0.062 0.275 0.127
O 0.930 0.767 0.863
O 0.091 0.760 0.098
O 0.793 0.046 0.157
O 0.224 0.937 0.824
O 0.771 0.992 0.498
O 0.753 0.043 0.816
O 0.255 0.546 0.176
O 0.208 0.434 0.824
O 0.783 0.550 0.165
O 0.754 0.545 0.843
O 0.000 0.271 0.484
O 0.249 0.253 0.298
O 0.493 0.768 0.516
O 0.992 0.710 0.507
Ba has 7 to 9 O at 2.61–3.25 Å (uncounted ones from 3.19); Eu has 6 O at 2.25–2.56 Å; Se has 3 O at 1.67–1.72 Å.
Volume 17.61 Å³/atom. Energy +3.9 meV/atom.
By those neighbours, the Ba polyhedra share corners, edges and faces with one another and form a three-dimensional network; the Eu polyhedra share corners with one another and form sheets; no two Se share an anion. All the bonds between cations and anions together form a three-dimensional network.

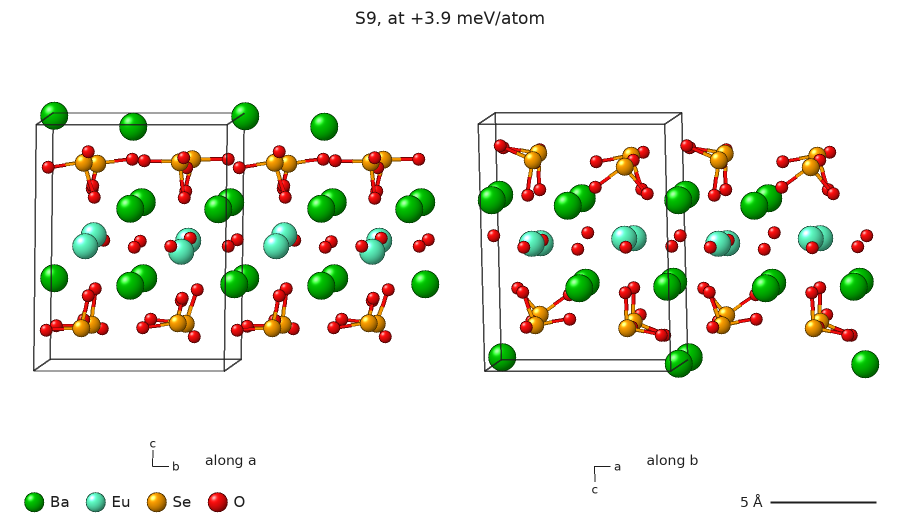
S9, at +3.9 meV/atom, seen along a (left) and along b (right), with its conventional cell outlined. The bonds of Ba and Eu are left out.

S10, with 54 atoms in the cell that was calculated:
P-1; a 8.891, b 9.107, c 11.806, α 90.5, β 90.7, γ 90.1
Ba 2i 0.994 0.041 0.169
Ba 2i 0.488 0.520 0.838
Ba 2i 0.972 0.499 0.167
Ba 2i 0.482 0.985 0.836
Ba 1h 0.500 0.500 0.500
Ba 1f 0.500 0.000 0.500
Eu 2i 0.747 0.750 0.000
Eu 2i 0.753 0.249 0.978
Se 2i 0.746 0.269 0.340
Se 2i 0.254 0.772 0.310
Se 2i 0.241 0.277 0.329
Se 2i 0.760 0.772 0.337
O 2i 0.221 0.999 0.996
O 2i 0.727 0.497 0.998
O 2i 0.711 0.543 0.670
O 2i 0.264 0.286 0.801
O 2i 0.248 0.756 0.804
O 2i 0.624 0.260 0.797
O 2i 0.096 0.768 0.226
O 2i 0.408 0.256 0.604
O 2i 0.054 0.279 0.307
O 2i 0.284 0.953 0.332
O 2i 0.438 0.770 0.635
O 2i 0.299 0.229 0.197
O 2i 0.262 0.546 0.656
O 2i 0.755 0.956 0.319
O 2i 0.003 0.280 0.021
O 2i 0.504 0.224 0.013
Ba has 8 or 9 O at 2.62–3.22 Å (uncounted ones from 3.29); Eu has 6 O at 2.26–2.57 Å; Se has 3 O at 1.68–1.72 Å.
Volume 17.70 Å³/atom. Energy +4.1 meV/atom.
By those neighbours, the Ba polyhedra share corners, edges and faces with one another and form a three-dimensional network; the Eu polyhedra share corners with one another and form sheets; no two Se share an anion. All the bonds between cations and anions together form a three-dimensional network.

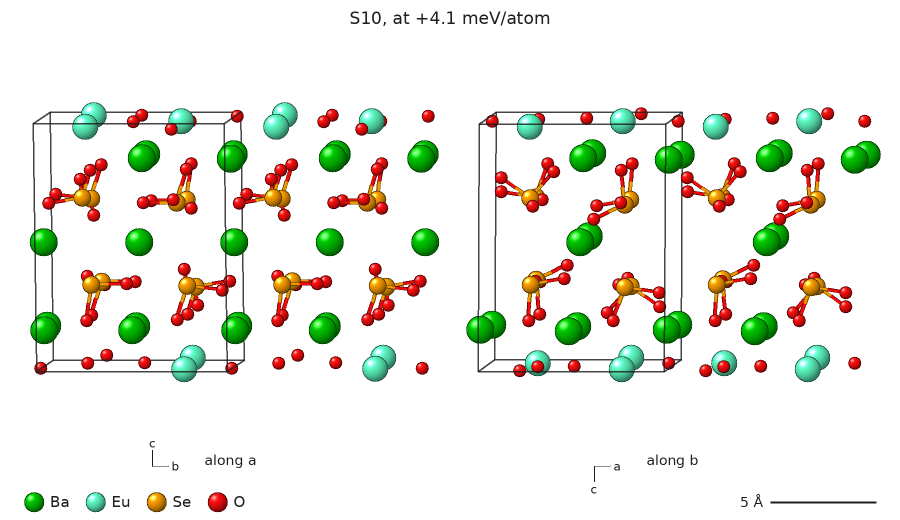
S10, at +4.1 meV/atom, seen along a (left) and along b (right), with its conventional cell outlined. The bonds of Ba and Eu are left out.

S11, with 54 atoms in the cell that was calculated:
P-1; a 8.908, b 9.064, c 11.802, α 90.6, β 91.3, γ 90.3
Ba 2i 0.476 0.510 0.171
Ba 2i 0.994 0.995 0.833
Ba 2i 0.493 0.026 0.172
Ba 2i 0.995 0.498 0.832
Ba 1b 0.000 0.000 0.500
Ba 1g 0.000 0.500 0.500
Eu 2i 0.249 0.250 0.995
Eu 2i 0.249 0.751 0.998
Se 2i 0.249 0.773 0.340
Se 2i 0.741 0.278 0.328
Se 2i 0.741 0.776 0.323
Se 2i 0.246 0.271 0.341
O 2i 0.789 0.501 0.994
O 2i 0.294 0.000 0.997
O 2i 0.219 0.041 0.668
O 2i 0.754 0.767 0.802
O 2i 0.759 0.270 0.802
O 2i 0.190 0.762 0.803
O 2i 0.557 0.272 0.297
O 2i 0.936 0.762 0.628
O 2i 0.561 0.771 0.279
O 2i 0.781 0.461 0.334
O 2i 0.931 0.261 0.622
O 2i 0.824 0.737 0.197
O 2i 0.758 0.041 0.666
O 2i 0.242 0.457 0.337
O 2i 0.499 0.707 0.990
O 2i 0.000 0.796 0.998
Ba has 7 or 8 O at 2.67–3.26 Å (uncounted ones from 3.23); Eu has 6 O at 2.26–2.40 Å; Se has 3 O at 1.68–1.72 Å.
Volume 17.64 Å³/atom. Energy +4.3 meV/atom.
By those neighbours, the Ba polyhedra share corners, edges and faces with one another and form a three-dimensional network; the Eu polyhedra share corners with one another and form sheets; no two Se share an anion. All the bonds between cations and anions together form a three-dimensional network.

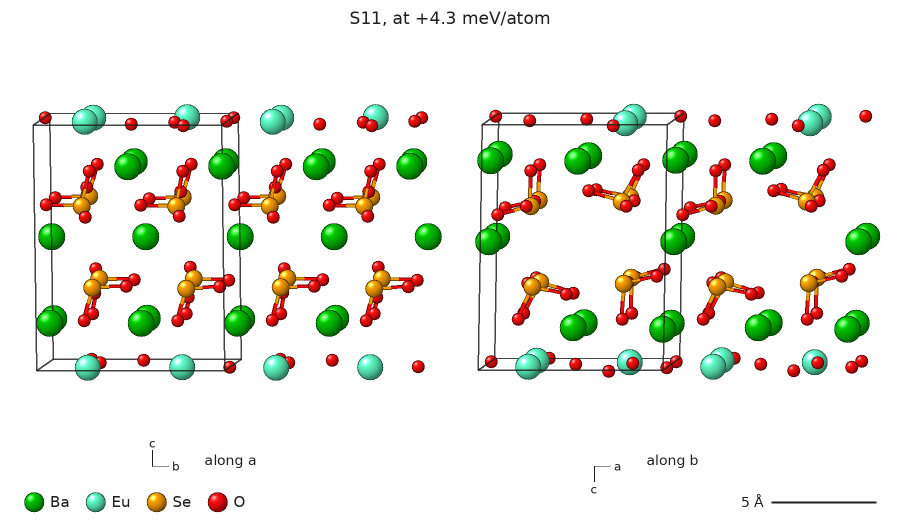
S11, at +4.3 meV/atom, seen along a (left) and along b (right), with its conventional cell outlined. The bonds of Ba and Eu are left out.

S12, with 54 atoms in the cell that was calculated:
P1; a 8.876, b 9.131, c 11.656, α 90.0, β 91.9, γ 90.0
Ba 0.513 0.027 0.338
Ba 0.488 0.984 0.679
Ba 0.518 0.486 0.329
Ba 0.489 0.526 0.671
Ba 0.000 0.483 0.002
Ba 0.004 0.983 0.007
Ba 0.987 0.036 0.341
Ba 0.023 0.999 0.668
Ba 0.982 0.497 0.342
Ba 0.016 0.538 0.668
Eu 0.251 0.261 0.506
Eu 0.255 0.760 0.482
Eu 0.750 0.260 0.528
Eu 0.753 0.761 0.503
Se 0.749 0.262 0.158
Se 0.767 0.240 0.817
Se 0.237 0.739 0.192
Se 0.256 0.763 0.851
Se 0.253 0.238 0.172
Se 0.269 0.266 0.846
Se 0.736 0.766 0.163
Se 0.751 0.738 0.837
O 0.754 0.508 0.509
O 0.259 0.008 0.499
O 0.249 0.512 0.509
O 0.505 0.759 0.530
O 0.255 0.207 0.706
O 0.192 0.278 0.306
O 0.812 0.779 0.703
O 0.751 0.708 0.303
O 0.888 0.273 0.711
O 0.746 0.242 0.305
O 0.249 0.947 0.857
O 0.116 0.771 0.299
O 0.397 0.752 0.276
O 0.564 0.751 0.814
O 0.440 0.252 0.195
O 0.608 0.252 0.733
O 0.905 0.726 0.108
O 0.072 0.725 0.876
O 0.932 0.225 0.133
O 0.100 0.226 0.901
O 0.790 0.057 0.835
O 0.222 0.054 0.173
O 0.747 0.011 0.501
O 0.754 0.948 0.183
O 0.250 0.448 0.826
O 0.216 0.557 0.174
O 0.782 0.555 0.836
O 0.755 0.447 0.153
O 0.007 0.766 0.518
O 0.258 0.743 0.704
O 0.500 0.267 0.479
O 0.998 0.256 0.492
Ba has 7 to 10 O at 2.67–3.21 Å (uncounted ones from 3.22); Eu has 6 O at 2.24–2.60 Å; Se has 3 O at 1.68–1.72 Å.
Volume 17.48 Å³/atom. Energy +4.8 meV/atom.
By those neighbours, the Ba polyhedra share corners, edges and faces with one another and form a three-dimensional network; the Eu polyhedra share corners with one another and form sheets; no two Se share an anion. All the bonds between cations and anions together form a three-dimensional network.

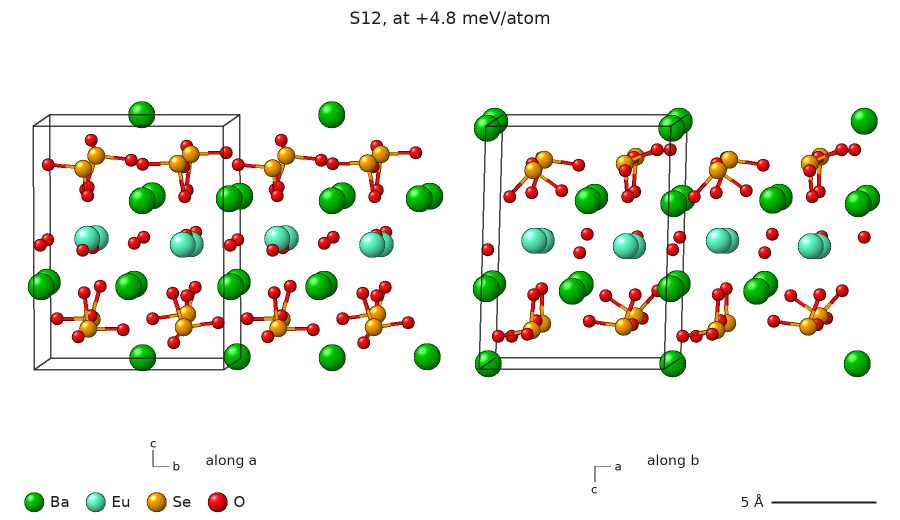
S12, at +4.8 meV/atom, seen along a (left) and along b (right), with its conventional cell outlined. The bonds of Ba and Eu are left out.

S13, with 54 atoms in the cell that was calculated:
P1; a 8.888, b 9.085, c 12.390, α 89.1, β 71.0, γ 89.7
Ba 0.174 0.395 0.674
Ba 0.849 0.898 0.322
Ba 0.165 0.907 0.682
Ba 0.862 0.408 0.320
Ba 0.515 0.384 0.001
Ba 0.509 0.884 0.000
Ba 0.680 0.400 0.662
Ba 0.327 0.912 0.340
Ba 0.679 0.917 0.660
Ba 0.332 0.426 0.332
Eu 0.507 0.659 0.500
Eu 0.504 0.160 0.494
Eu 0.004 0.653 0.502
Eu 0.005 0.153 0.498
Se 0.838 0.662 0.840
Se 0.660 0.140 0.175
Se 0.361 0.129 0.837
Se 0.180 0.667 0.154
Se 0.350 0.631 0.825
Se 0.173 0.165 0.156
Se 0.864 0.164 0.834
Se 0.670 0.640 0.171
O 0.965 0.900 0.499
O 0.458 0.411 0.506
O 0.553 0.911 0.488
O 0.045 0.400 0.495
O 0.106 0.118 0.298
O 0.489 0.672 0.695
O 0.534 0.674 0.302
O 0.871 0.135 0.695
O 0.514 0.176 0.301
O 0.894 0.617 0.699
O 0.111 0.634 0.299
O 0.415 0.168 0.695
O 0.059 0.158 0.814
O 0.840 0.658 0.200
O 0.184 0.642 0.790
O 0.822 0.153 0.214
O 0.541 0.145 0.857
O 0.376 0.624 0.122
O 0.640 0.630 0.884
O 0.370 0.126 0.118
O 0.192 0.851 0.154
O 0.381 0.447 0.830
O 0.635 0.956 0.169
O 0.819 0.346 0.842
O 0.179 0.349 0.167
O 0.352 0.943 0.834
O 0.649 0.455 0.168
O 0.836 0.848 0.828
O 0.754 0.198 0.494
O 0.244 0.110 0.516
O 0.249 0.700 0.510
O 0.764 0.612 0.481
Ba has 6 to 10 O at 2.67–3.26 Å (uncounted ones from 3.27); Eu has 6 O at 2.24–2.40 Å; Se has 3 O at 1.67–1.72 Å.
Volume 17.52 Å³/atom. Energy +5.2 meV/atom.
By those neighbours, the Ba polyhedra share corners, edges and faces with one another and form a three-dimensional network; the Eu polyhedra share corners with one another and form sheets; no two Se share an anion. All the bonds between cations and anions together form a three-dimensional network.

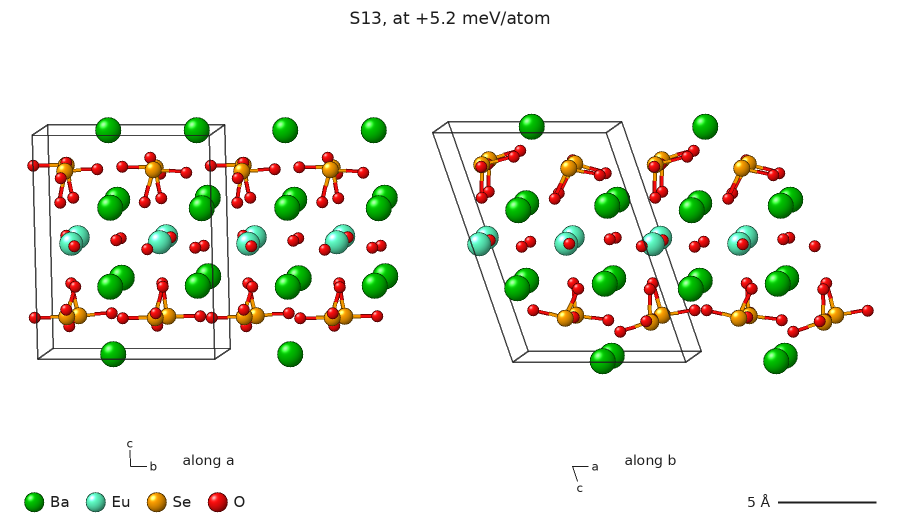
S13, at +5.2 meV/atom, seen along a (left) and along b (right), with its conventional cell outlined. The bonds of Ba and Eu are left out.

S14, with 54 atoms in the cell that was calculated:
P1; a 8.883, b 9.127, c 11.703, α 88.6, β 89.4, γ 90.0
Ba 0.506 0.985 0.832
Ba 0.472 0.997 0.160
Ba 0.968 0.505 0.829
Ba 0.998 0.473 0.165
Ba 0.474 0.477 0.504
Ba 0.477 0.975 0.495
Ba 0.972 0.969 0.828
Ba 0.988 0.023 0.169
Ba 0.494 0.528 0.835
Ba 0.467 0.462 0.162
Eu 0.236 0.743 0.998
Eu 0.736 0.239 0.994
Eu 0.739 0.738 0.019
Eu 0.235 0.241 0.976
Se 0.731 0.753 0.653
Se 0.730 0.747 0.309
Se 0.746 0.257 0.656
Se 0.708 0.246 0.337
Se 0.224 0.728 0.666
Se 0.221 0.747 0.334
Se 0.248 0.229 0.685
Se 0.210 0.246 0.334
O 0.719 0.489 0.996
O 0.759 0.986 0.001
O 0.255 0.489 0.992
O 0.211 0.992 0.999
O 0.230 0.931 0.314
O 0.290 0.767 0.798
O 0.251 0.224 0.191
O 0.370 0.260 0.793
O 0.609 0.715 0.201
O 0.737 0.729 0.799
O 0.746 0.223 0.195
O 0.737 0.193 0.795
O 0.577 0.216 0.600
O 0.521 0.202 0.340
O 0.039 0.741 0.690
O 0.888 0.744 0.225
O 0.089 0.236 0.766
O 0.023 0.248 0.325
O 0.547 0.716 0.627
O 0.391 0.718 0.393
O 0.699 0.927 0.327
O 0.724 0.938 0.647
O 0.256 0.425 0.345
O 0.273 0.048 0.667
O 0.243 0.691 0.197
O 0.255 0.545 0.668
O 0.695 0.430 0.339
O 0.724 0.438 0.678
O 0.987 0.266 0.014
O 0.487 0.218 0.015
O 0.988 0.718 0.974
O 0.490 0.765 0.984
Ba has 7 to 9 O at 2.61–3.25 Å (uncounted ones from 3.14); Eu has 6 O at 2.23–2.57 Å; Se has 3 O at 1.67–1.72 Å.
Volume 17.56 Å³/atom. Energy +6.5 meV/atom.
By those neighbours, the Ba polyhedra share corners, edges and faces with one another and form a three-dimensional network; the Eu polyhedra share corners with one another and form sheets; no two Se share an anion. All the bonds between cations and anions together form a three-dimensional network.

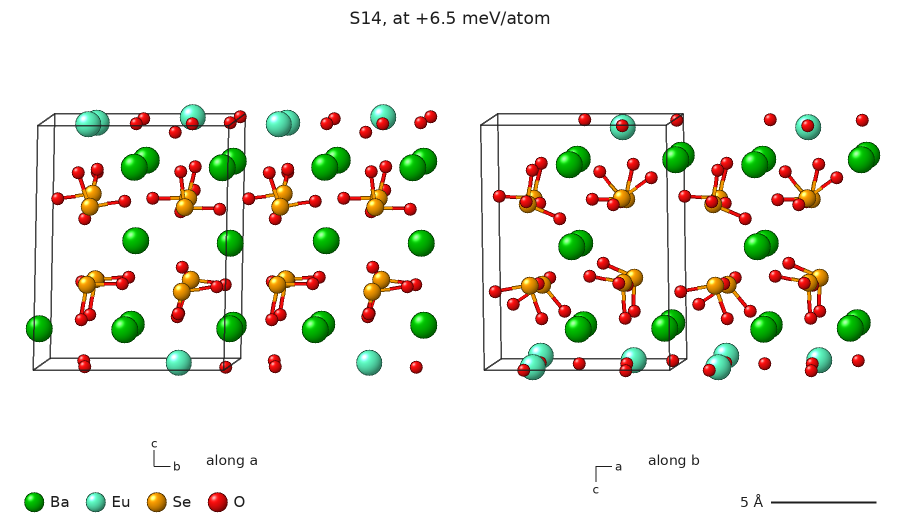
S14, at +6.5 meV/atom, seen along a (left) and along b (right), with its conventional cell outlined. The bonds of Ba and Eu are left out.

S15, with 54 atoms in the cell that was calculated:
P2; a 9.063, b 8.903, c 11.747, α 90.0, β 90.0, γ 90.0
Ba 2e 0.013 0.997 0.827
Ba 2e 0.478 0.002 0.173
Ba 2e 0.503 0.507 0.833
Ba 2e 0.994 0.495 0.169
Ba 1b 0.000 0.509 0.500
Ba 1d 0.500 0.491 0.500
Eu 2e 0.750 0.250 0.999
Eu 2e 0.250 0.749 0.999
Se 2e 0.770 0.239 0.668
Se 2e 0.767 0.744 0.660
Se 2e 0.266 0.256 0.662
Se 2e 0.272 0.765 0.669
O 2e 0.296 0.500 0.997
O 2e 0.205 0.000 0.010
O 2e 0.782 0.250 0.198
O 2e 0.767 0.696 0.198
O 2e 0.265 0.307 0.198
O 2e 0.278 0.744 0.199
O 2e 0.953 0.742 0.670
O 2e 0.548 0.718 0.341
O 2e 0.452 0.264 0.673
O 2e 0.049 0.280 0.343
O 2e 0.232 0.055 0.302
O 2e 0.726 0.948 0.297
O 2e 0.766 0.440 0.369
O 2e 0.262 0.562 0.375
O 1a 0.000 0.709 0.000
O 1c 0.500 0.793 0.000
O 1a 0.000 0.292 0.000
O 1c 0.500 0.203 0.000
Ba has 7 or 8 O at 2.68–3.27 Å (uncounted ones from 3.27); Eu has 6 O at 2.26–2.37 Å; Se has 3 O at 1.68–1.72 Å.
Volume 17.55 Å³/atom. Energy +6.6 meV/atom.
By those neighbours, the Ba polyhedra share corners, edges and faces with one another and form a three-dimensional network; the Eu polyhedra share corners with one another and form sheets; no two Se share an anion. All the bonds between cations and anions together form a three-dimensional network.

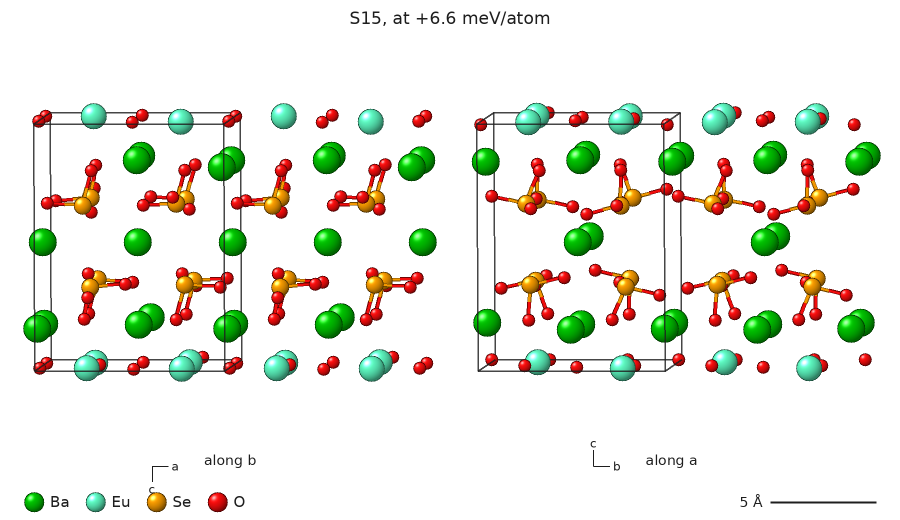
S15, at +6.6 meV/atom, seen along b (left) and along a (right), with its conventional cell outlined. The bonds of Ba and Eu are left out.

S16, with 54 atoms in the cell that was calculated:
P1; a 8.914, b 9.066, c 11.754, α 88.7, β 89.8, γ 89.8
Ba 0.494 0.995 0.829
Ba 0.493 0.991 0.162
Ba 0.974 0.500 0.824
Ba 0.971 0.484 0.166
Ba 0.479 0.485 0.504
Ba 0.474 0.980 0.497
Ba 0.986 0.974 0.826
Ba 0.992 0.020 0.172
Ba 0.492 0.521 0.833
Ba 0.495 0.471 0.163
Eu 0.242 0.742 0.002
Eu 0.744 0.237 0.991
Eu 0.744 0.741 0.001
Eu 0.245 0.244 0.991
Se 0.726 0.755 0.653
Se 0.739 0.747 0.333
Se 0.739 0.255 0.656
Se 0.722 0.242 0.339
Se 0.223 0.730 0.667
Se 0.232 0.752 0.315
Se 0.236 0.231 0.676
Se 0.227 0.255 0.329
O 0.715 0.487 0.989
O 0.783 0.987 0.005
O 0.283 0.492 0.999
O 0.205 0.993 0.995
O 0.057 0.746 0.261
O 0.282 0.766 0.801
O 0.277 0.218 0.191
O 0.332 0.264 0.798
O 0.560 0.726 0.382
O 0.748 0.733 0.798
O 0.752 0.237 0.195
O 0.737 0.192 0.795
O 0.562 0.222 0.611
O 0.538 0.196 0.344
O 0.037 0.743 0.686
O 0.725 0.683 0.197
O 0.060 0.239 0.726
O 0.040 0.258 0.313
O 0.539 0.718 0.642
O 0.263 0.935 0.328
O 0.740 0.930 0.306
O 0.719 0.940 0.642
O 0.274 0.436 0.334
O 0.267 0.047 0.665
O 0.331 0.722 0.194
O 0.254 0.545 0.665
O 0.707 0.425 0.355
O 0.725 0.438 0.677
O 0.995 0.279 0.006
O 0.498 0.201 0.006
O 0.995 0.701 0.984
O 0.498 0.778 0.985
Ba has 7 to 10 O at 2.62–3.26 Å (uncounted ones from 3.17); Eu has 6 O at 2.23–2.40 Å; Se has 3 O at 1.67–1.72 Å.
Volume 17.59 Å³/atom. Energy +6.7 meV/atom.
By those neighbours, the Ba polyhedra share corners, edges and faces with one another and form a three-dimensional network; the Eu polyhedra share corners with one another and form sheets; no two Se share an anion. All the bonds between cations and anions together form a three-dimensional network.

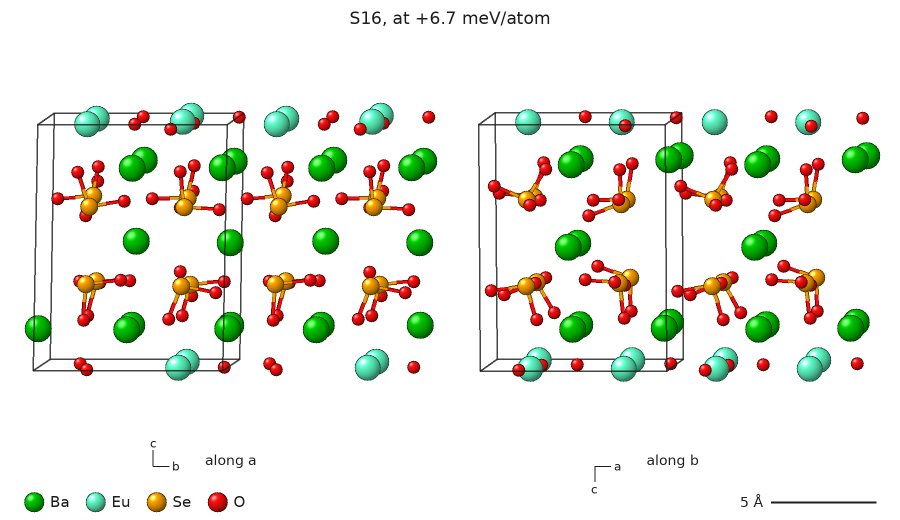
S16, at +6.7 meV/atom, seen along a (left) and along b (right), with its conventional cell outlined. The bonds of Ba and Eu are left out.

S17, with 54 atoms in the cell that was calculated:
P1; a 8.889, b 9.124, c 11.670, α 87.6, β 89.0, γ 89.5
Ba 0.481 0.997 0.843
Ba 0.441 0.996 0.175
Ba 0.945 0.515 0.837
Ba 0.968 0.465 0.179
Ba 0.459 0.496 0.506
Ba 0.456 0.992 0.506
Ba 0.953 0.981 0.835
Ba 0.968 0.013 0.177
Ba 0.474 0.539 0.840
Ba 0.452 0.458 0.166
Eu 0.213 0.750 0.006
Eu 0.714 0.241 0.003
Eu 0.716 0.743 0.028
Eu 0.213 0.250 0.985
Se 0.713 0.768 0.661
Se 0.703 0.749 0.318
Se 0.725 0.270 0.663
Se 0.689 0.250 0.345
Se 0.206 0.744 0.672
Se 0.199 0.718 0.344
Se 0.227 0.245 0.693
Se 0.185 0.221 0.343
O 0.694 0.494 0.003
O 0.742 0.990 0.010
O 0.237 0.500 0.005
O 0.187 0.003 0.000
O 0.582 0.716 0.211
O 0.272 0.774 0.806
O 0.224 0.253 0.199
O 0.346 0.276 0.802
O 0.862 0.739 0.236
O 0.715 0.737 0.807
O 0.731 0.231 0.204
O 0.712 0.206 0.803
O 0.556 0.236 0.606
O 0.499 0.223 0.345
O 0.021 0.753 0.699
O 0.212 0.783 0.206
O 0.066 0.252 0.771
O 0.997 0.232 0.337
O 0.531 0.728 0.632
O 0.367 0.754 0.400
O 0.677 0.931 0.332
O 0.702 0.952 0.657
O 0.221 0.039 0.353
O 0.253 0.063 0.679
O 0.221 0.535 0.326
O 0.240 0.561 0.667
O 0.690 0.436 0.349
O 0.706 0.452 0.682
O 0.964 0.272 0.019
O 0.465 0.218 0.025
O 0.966 0.725 0.983
O 0.468 0.774 0.993
Ba has 7 to 10 O at 2.61–3.24 Å (uncounted ones from 3.15); Eu has 6 O at 2.24–2.58 Å; Se has 3 O at 1.67–1.73 Å.
Volume 17.51 Å³/atom. Energy +7.1 meV/atom.
By those neighbours, the Ba polyhedra share corners, edges and faces with one another and form a three-dimensional network; the Eu polyhedra share corners with one another and form sheets; no two Se share an anion. All the bonds between cations and anions together form a three-dimensional network.

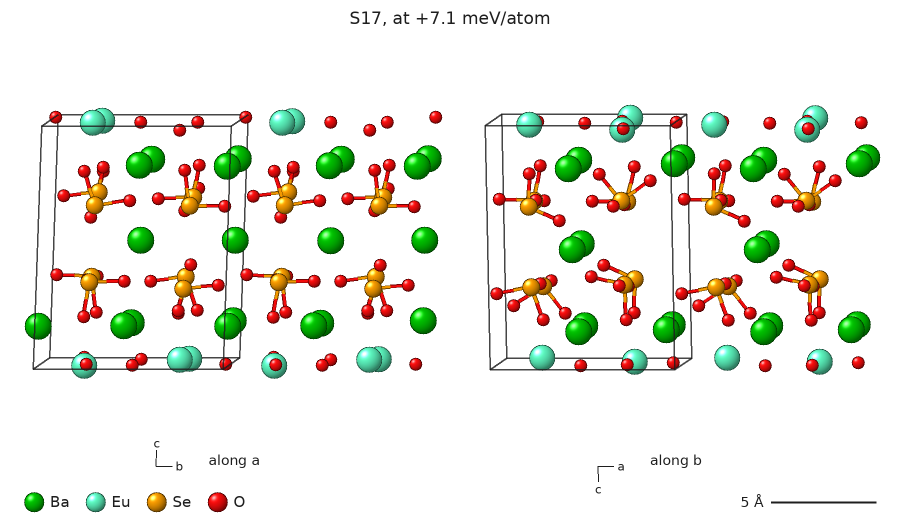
S17, at +7.1 meV/atom, seen along a (left) and along b (right), with its conventional cell outlined. The bonds of Ba and Eu are left out.

S18, with 54 atoms in the cell that was calculated:
P1; a 8.909, b 9.068, c 11.695, α 87.7, β 88.2, γ 89.4
Ba 0.496 0.013 0.836
Ba 0.476 0.993 0.173
Ba 0.969 0.512 0.829
Ba 0.990 0.482 0.177
Ba 0.486 0.499 0.500
Ba 0.480 0.996 0.503
Ba 0.982 0.997 0.827
Ba 0.989 0.007 0.176
Ba 0.495 0.533 0.832
Ba 0.482 0.472 0.164
Eu 0.237 0.756 0.001
Eu 0.741 0.246 0.999
Eu 0.737 0.748 0.008
Eu 0.240 0.256 0.994
Se 0.738 0.773 0.656
Se 0.736 0.753 0.326
Se 0.744 0.272 0.657
Se 0.717 0.255 0.342
Se 0.232 0.749 0.669
Se 0.232 0.725 0.342
Se 0.241 0.250 0.678
Se 0.209 0.225 0.339
O 0.703 0.497 0.994
O 0.781 0.995 0.006
O 0.279 0.506 0.005
O 0.197 0.008 0.993
O 0.238 0.785 0.201
O 0.301 0.777 0.801
O 0.258 0.260 0.197
O 0.331 0.283 0.802
O 0.650 0.718 0.201
O 0.739 0.737 0.801
O 0.752 0.233 0.199
O 0.737 0.216 0.800
O 0.567 0.240 0.615
O 0.526 0.234 0.348
O 0.048 0.760 0.701
O 0.915 0.743 0.279
O 0.062 0.261 0.726
O 0.022 0.233 0.326
O 0.558 0.731 0.626
O 0.408 0.759 0.384
O 0.703 0.937 0.331
O 0.724 0.958 0.655
O 0.249 0.042 0.348
O 0.271 0.065 0.673
O 0.247 0.541 0.327
O 0.264 0.565 0.661
O 0.723 0.441 0.344
O 0.732 0.456 0.671
O 0.991 0.294 0.005
O 0.492 0.210 0.015
O 0.989 0.709 0.995
O 0.489 0.795 0.995
Ba has 7 to 9 O at 2.65–3.22 Å (uncounted ones from 3.19); Eu has 6 O at 2.24–2.43 Å; Se has 3 O at 1.67–1.72 Å.
Volume 17.47 Å³/atom. Energy +7.2 meV/atom.
By those neighbours, the Ba polyhedra share corners, edges and faces with one another and form a three-dimensional network; the Eu polyhedra share corners with one another and form sheets; no two Se share an anion. All the bonds between cations and anions together form a three-dimensional network.

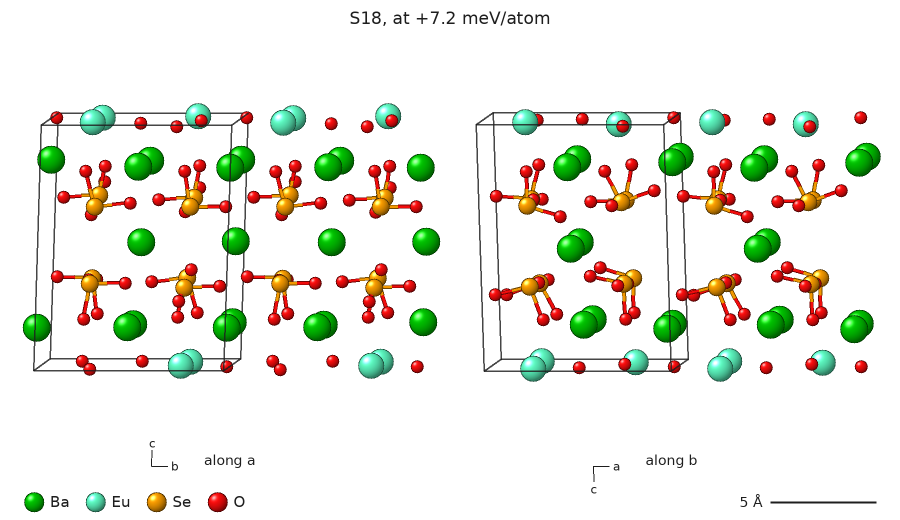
S18, at +7.2 meV/atom, seen along a (left) and along b (right), with its conventional cell outlined. The bonds of Ba and Eu are left out.

S19, with 54 atoms in the cell that was calculated:
P1; a 8.902, b 9.098, c 11.678, α 87.6, β 88.6, γ 89.5
Ba 0.476 0.004 0.842
Ba 0.445 0.993 0.177
Ba 0.943 0.513 0.836
Ba 0.967 0.471 0.180
Ba 0.459 0.497 0.506
Ba 0.455 0.993 0.507
Ba 0.955 0.986 0.834
Ba 0.966 0.010 0.180
Ba 0.471 0.536 0.840
Ba 0.454 0.462 0.168
Eu 0.212 0.752 0.007
Eu 0.715 0.243 0.004
Eu 0.713 0.744 0.022
Eu 0.214 0.252 0.993
Se 0.712 0.769 0.662
Se 0.705 0.750 0.324
Se 0.721 0.270 0.663
Se 0.690 0.252 0.346
Se 0.206 0.745 0.673
Se 0.201 0.720 0.346
Se 0.221 0.246 0.688
Se 0.184 0.221 0.344
O 0.685 0.494 0.002
O 0.749 0.992 0.012
O 0.246 0.502 0.008
O 0.178 0.005 0.999
O 0.598 0.716 0.209
O 0.272 0.775 0.806
O 0.226 0.255 0.200
O 0.325 0.278 0.805
O 0.874 0.740 0.256
O 0.714 0.736 0.808
O 0.730 0.232 0.204
O 0.711 0.210 0.804
O 0.548 0.236 0.613
O 0.500 0.227 0.348
O 0.021 0.756 0.701
O 0.212 0.783 0.206
O 0.049 0.255 0.750
O 0.997 0.232 0.336
O 0.531 0.729 0.633
O 0.373 0.756 0.397
O 0.676 0.933 0.334
O 0.700 0.954 0.659
O 0.221 0.039 0.353
O 0.249 0.063 0.679
O 0.221 0.536 0.329
O 0.239 0.562 0.667
O 0.692 0.437 0.350
O 0.705 0.453 0.680
O 0.964 0.283 0.015
O 0.466 0.213 0.024
O 0.964 0.716 0.990
O 0.465 0.784 0.996
Ba has 7 to 10 O at 2.63–3.25 Å (uncounted ones from 3.16); Eu has 6 O at 2.24–2.50 Å; Se has 3 O at 1.67–1.73 Å.
Volume 17.49 Å³/atom. Energy +7.4 meV/atom.
By those neighbours, the Ba polyhedra share corners, edges and faces with one another and form a three-dimensional network; the Eu polyhedra share corners with one another and form sheets; no two Se share an anion. All the bonds between cations and anions together form a three-dimensional network.

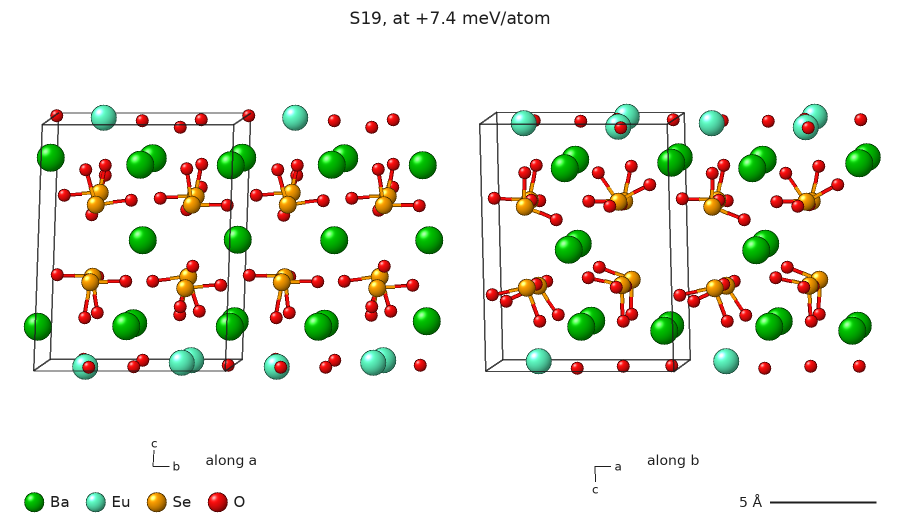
S19, at +7.4 meV/atom, seen along a (left) and along b (right), with its conventional cell outlined. The bonds of Ba and Eu are left out.

S20, with 54 atoms in the cell that was calculated:
Pm; a 8.916, b 11.737, c 9.043, α 90.0, β 90.7, γ 90.0
Ba 2c 0.510 0.333 0.599
Ba 2c 0.019 0.326 0.587
Ba 1a 0.527 0.000 0.072
Ba 1a 0.527 0.000 0.574
Ba 2c 0.029 0.326 0.088
Ba 2c 0.512 0.332 0.104
Eu 1b 0.260 0.500 0.838
Eu 1b 0.759 0.500 0.848
Eu 1b 0.760 0.500 0.347
Eu 1b 0.259 0.500 0.340
Se 2c 0.777 0.172 0.324
Se 2c 0.774 0.173 0.825
Se 2c 0.272 0.158 0.846
Se 2c 0.274 0.157 0.346
O 1b 0.806 0.500 0.598
O 1b 0.714 0.500 0.098
O 1b 0.297 0.500 0.087
O 1b 0.217 0.500 0.586
O 2c 0.261 0.699 0.807
O 2c 0.263 0.699 0.310
O 2c 0.703 0.697 0.361
O 2c 0.697 0.697 0.862
O 2c 0.458 0.132 0.310
O 2c 0.960 0.203 0.338
O 2c 0.956 0.207 0.836
O 2c 0.456 0.131 0.813
O 2c 0.746 0.835 0.139
O 2c 0.284 0.839 0.532
O 2c 0.278 0.836 0.032
O 2c 0.741 0.833 0.640
O 1b 0.009 0.500 0.888
O 1b 0.506 0.500 0.385
O 1b 0.008 0.500 0.299
O 1b 0.506 0.500 0.795
Ba has 7 or 8 O at 2.64–3.19 Å (uncounted ones from 3.21); Eu has 6 O at 2.23–2.38 Å; Se has 3 O at 1.67–1.71 Å.
Volume 17.52 Å³/atom. Energy +7.6 meV/atom.
By those neighbours, the Ba polyhedra share corners, edges and faces with one another and form a three-dimensional network; the Eu polyhedra share corners with one another and form sheets; no two Se share an anion. All the bonds between cations and anions together form a three-dimensional network.

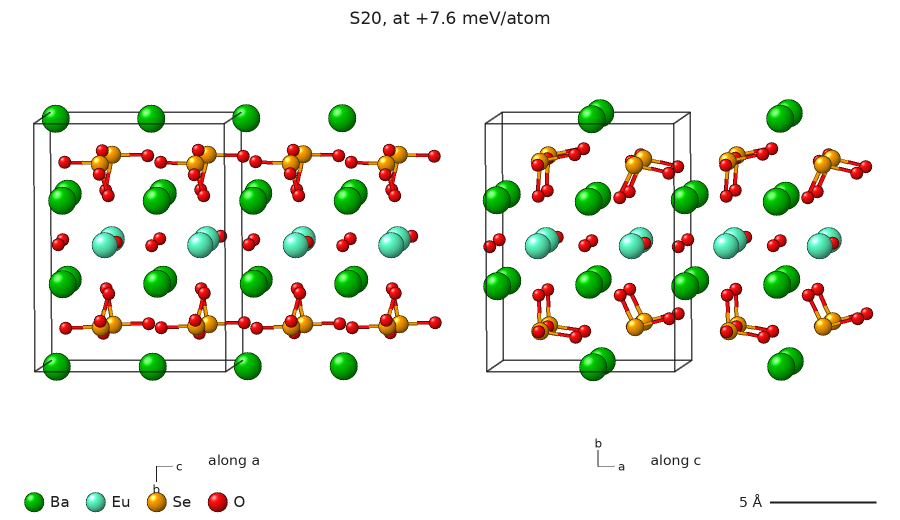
S20, at +7.6 meV/atom, seen along a (left) and along c (right), with its conventional cell outlined. The bonds of Ba and Eu are left out.

S21, with 54 atoms in the cell that was calculated:
P1; a 8.908, b 9.055, c 11.751, α 89.7, β 89.8, γ 89.5
Ba 0.500 0.101 0.826
Ba 0.501 0.598 0.169
Ba 0.007 0.574 0.822
Ba 0.009 0.095 0.172
Ba 0.500 0.604 0.501
Ba 0.514 0.104 0.492
Ba 0.995 0.091 0.826
Ba 0.007 0.605 0.167
Ba 0.511 0.594 0.833
Ba 0.507 0.085 0.160
Eu 0.755 0.844 0.995
Eu 0.256 0.349 0.998
Eu 0.255 0.849 0.995
Eu 0.754 0.345 0.001
Se 0.243 0.334 0.663
Se 0.239 0.834 0.330
Se 0.262 0.840 0.660
Se 0.258 0.332 0.336
Se 0.749 0.330 0.656
Se 0.748 0.863 0.336
Se 0.771 0.827 0.669
Se 0.763 0.364 0.325
O 0.298 0.101 0.002
O 0.211 0.602 0.991
O 0.716 0.096 0.994
O 0.800 0.595 0.994
O 0.749 0.820 0.194
O 0.755 0.364 0.799
O 0.684 0.329 0.196
O 0.695 0.868 0.799
O 0.305 0.859 0.194
O 0.307 0.362 0.799
O 0.259 0.387 0.196
O 0.260 0.897 0.798
O 0.444 0.872 0.623
O 0.439 0.362 0.375
O 0.059 0.330 0.691
O 0.055 0.843 0.302
O 0.952 0.828 0.706
O 0.944 0.356 0.286
O 0.565 0.362 0.628
O 0.563 0.844 0.367
O 0.275 0.651 0.343
O 0.291 0.155 0.645
O 0.726 0.546 0.336
O 0.746 0.143 0.659
O 0.754 0.049 0.326
O 0.729 0.645 0.663
O 0.267 0.147 0.319
O 0.272 0.655 0.678
O 0.006 0.304 0.992
O 0.505 0.393 0.996
O 0.005 0.892 0.005
O 0.505 0.803 0.000
Ba has 6 to 9 O at 2.63–3.27 Å (uncounted ones from 3.18); Eu has 6 O at 2.25–2.38 Å; Se has 3 O at 1.68–1.72 Å.
Volume 17.55 Å³/atom. Energy +8.4 meV/atom.

The lowest state's formation energy from the elements is -2.378 eV per atom. It lies at +74.9 meV/atom against the lowest mixture of the competing phases that were tried. At 0 K in this potential, Ba5Eu2Se4O16 is unstable against decomposition into BaEu2O4 and BaSeO3. In this potential, at 100, 200, 300, 450, 600, 750 and 900 K Ba5Eu2Se4O16 is unstable, and would split into BaEu2O4 and BaSeO3.
